# Adsorption of small molecules: GeRh8Au3, polymorph F2-3

GeRh8Au3 is treated as an alloy, with no charges.

## Set-up

The slabs are cut from polymorph F2-3, as DFT relaxed it. Its indices are those of the surface energies.

The adsorption energy is E = E_both − E_slab − E_molecule, which is negative where the molecule binds. It bears on how the crystal takes to air, and on its use as a sensor or a catalyst.

The face is (001), on its best cut. It is the upper side of the (001) slab, whose other side differs and isn't searched. It is in a slab of 192 atoms whose surface cell is 7.69 by 7.69 Å at 90.0°, with one molecule in it. The sites are searched in PET-MAD, an open machine-learned potential trained on r²SCAN, with the D3 dispersion correction added. D3 alone treats Rh as Ag. In each try the molecule is turned at random, lowered at a random place until it touches, and relaxed together with 16 of the slab's atoms. Those over 4 Å under the top are held. Water is also started split, as OH and H. A molecule counts as split if its own bonds have changed. After each try the molecule is taken away and the face relaxed again. If that lies over 0.05 eV under the clean face, the molecule has also set off a change of the face, and E_slab is the changed face's energy. A try doesn't count if it gains over 6 eV, if it only swaps an H with the slab, or if the molecule or a piece of it ends over 4.5 Å from the slab.

## The search

PET-MAD returned −1201.4660 eV for the clean slab, and the following for the molecules alone.

| Molecule | Energy (eV) | Bonds (Å) |
| --- | --- | --- |
| H₂O | −15.3019 | O–H 0.96, O–H 0.96 |
| CO₂ | −24.7570 | C–O 1.16, C–O 1.16 |
| CO | −16.0395 | O–C 1.13 |
| NH₃ | −20.7768 | N–H 1.01, N–H 1.01, N–H 1.01 |

### H₂O

The contacts are the shortest distance from each of the molecule's elements to the slab, and name the molecule's atom first. The height is its mean above the face's outermost atom.

| Started | Ended | Energy (eV) | E_slab (eV) | Adsorption energy (eV) | Its bonds (Å) | Closest contacts (Å) | Height (Å) | Face's largest move (Å) | Counts |
| --- | --- | --- | --- | --- | --- | --- | --- | --- | --- |
| whole | whole | −1216.8851 | −1201.4660 | −0.117 | O–H 0.96, O–H 0.96 | O–Au 2.76, H–Au 2.86 | 2.57 | 0.15 | yes |
| whole | whole | −1216.8824 | −1201.4660 | −0.115 | O–H 0.96, O–H 0.96 | O–Au 2.75, H–Au 2.96 | 2.58 | 0.12 | yes |
| whole | whole | −1217.0324 | −1201.6255 | −0.105 | O–H 0.96, O–H 0.96 | O–Au 2.69, H–Au 2.95 | 2.70 | 0.55 | yes |
| whole | whole | −1217.0261 | −1201.6253 | −0.099 | O–H 0.96, O–H 0.96 | O–Au 2.72, H–Au 2.97 | 2.67 | 0.55 | yes |
| whole | whole | −1217.0323 | −1201.6388 | −0.091 | O–H 0.96, O–H 0.96 | O–Au 2.71, H–Au 2.96 | 2.70 | 0.50 | yes |
| whole | whole | −1217.0192 | −1201.6262 | −0.091 | O–H 0.96, O–H 0.96 | O–Au 2.70, H–Au 2.94 | 2.67 | 0.50 | yes |
| whole | whole | −1216.8029 | −1201.4660 | −0.035 | O–H 0.96, O–H 0.96 | H–Au 2.77, O–Au 3.36 | 2.99 | 0.08 | yes |
| split | split | −1215.6381 | −1201.4660 | 1.130 | O–H 0.96 | H–Au 1.74, O–Au 2.22 | 1.56 | 0.11 | yes |
| split | split | −1215.6073 | −1201.4660 | 1.161 | O–H 0.96 | H–Au 1.75, O–Au 2.22 | 1.53 | 0.15 | yes |
| split | split | −1215.5897 | −1201.4660 | 1.178 | O–H 0.96 | H–Au 1.75, O–Au 2.21 | 1.57 | 0.14 | yes |
| split | split | −1215.5892 | −1201.4660 | 1.179 | O–H 0.96 | H–Au 1.74, O–Au 2.22 | 1.38 | 0.28 | yes |
| split | split | −1215.5814 | −1201.4660 | 1.186 | O–H 0.96 | H–Au 1.74, O–Au 2.22 | 1.39 | 0.28 | yes |
| split | split | −1215.4125 | −1201.4660 | 1.355 | O–H 0.97 | H–Au 1.71, O–Au 2.18 | 1.53 | 0.20 | yes |
| split | split | −1215.5187 | −1201.6262 | 1.409 | O–H 0.96 | H–Au 1.73, O–Au 2.18 | 1.00 | 0.88 | yes |

### CO₂

| Started | Ended | Energy (eV) | E_slab (eV) | Adsorption energy (eV) | Its bonds (Å) | Closest contacts (Å) | Height (Å) | Face's largest move (Å) | Counts |
| --- | --- | --- | --- | --- | --- | --- | --- | --- | --- |
| whole | whole | −1226.4192 | −1201.4660 | −0.196 | C–O 1.16, C–O 1.16 | O–Au 3.33, C–Au 3.58 | 3.28 | 0.03 | yes |
| whole | whole | −1226.4176 | −1201.4660 | −0.195 | C–O 1.16, C–O 1.16 | O–Au 3.57, C–Au 3.70 | 3.59 | 0.04 | yes |
| whole | whole | −1226.4171 | −1201.4660 | −0.194 | C–O 1.16, C–O 1.16 | O–Au 3.52, C–Au 3.57 | 3.42 | 0.03 | yes |
| whole | whole | −1226.4149 | −1201.4660 | −0.192 | C–O 1.16, C–O 1.16 | O–Au 3.48, C–Au 3.58 | 3.27 | 0.03 | yes |
| whole | whole | −1226.4129 | −1201.4660 | −0.190 | C–O 1.16, C–O 1.16 | O–Au 3.38, C–Au 3.54 | 3.32 | 0.03 | yes |
| whole | whole | −1226.4106 | −1201.4660 | −0.188 | C–O 1.16, C–O 1.16 | O–Au 3.34, C–Au 3.52 | 3.27 | 0.04 | yes |
| whole | whole | −1226.4081 | −1201.4660 | −0.185 | C–O 1.16, C–O 1.16 | O–Au 3.28, C–Au 3.53 | 3.25 | 0.03 | yes |

### CO

| Started | Ended | Energy (eV) | E_slab (eV) | Adsorption energy (eV) | Its bonds (Å) | Closest contacts (Å) | Height (Å) | Face's largest move (Å) | Counts |
| --- | --- | --- | --- | --- | --- | --- | --- | --- | --- |
| whole | whole | −1218.0285 | −1201.6236 | −0.365 | O–C 1.13 | C–Au 1.97, O–Au 3.11 | 2.52 | 0.58 | yes |
| whole | whole | −1217.9987 | −1201.6250 | −0.334 | O–C 1.13 | C–Au 1.97, O–Au 3.11 | 2.54 | 0.73 | yes, though still falling |
| whole | whole | −1217.7077 | −1201.6383 | −0.030 | O–C 1.13 | C–Au 2.68, O–Au 3.43 | 2.99 | 0.51 | yes, though still falling |
| whole | whole | −1217.5316 | −1201.4660 | −0.026 | O–C 1.13 | C–Au 2.67, O–Au 3.37 | 2.94 | 0.13 | yes |
| whole | whole | −1217.5010 | −1201.4660 | 0.004 | O–C 1.13 | C–Au 3.50, O–Au 3.69 | 3.40 | 0.03 | yes |
| whole | whole | −1217.4964 | −1201.4660 | 0.009 | O–C 1.13 | C–Au 3.12, O–Au 3.63 | 3.22 | 0.04 | yes |
| whole | whole | −1217.4887 | −1201.4660 | 0.017 | O–C 1.13 | C–Au 3.77, O–Au 4.34 | 3.78 | 0.06 | yes |

### NH₃

| Started | Ended | Energy (eV) | E_slab (eV) | Adsorption energy (eV) | Its bonds (Å) | Closest contacts (Å) | Height (Å) | Face's largest move (Å) | Counts |
| --- | --- | --- | --- | --- | --- | --- | --- | --- | --- |
| whole | whole | −1222.8107 | −1201.6331 | −0.401 | N–H 1.01, N–H 1.01, N–H 1.01 | N–Au 2.34, H–Au 2.83 | 2.57 | 0.63 | yes |
| whole | whole | −1222.7964 | −1201.6206 | −0.399 | N–H 1.01, N–H 1.01, N–H 1.01 | N–Au 2.34, H–Au 2.82 | 2.55 | 0.64 | yes |
| whole | whole | −1222.7977 | −1201.6258 | −0.395 | N–H 1.01, N–H 1.01, N–H 1.01 | N–Au 2.34, H–Au 2.83 | 2.56 | 0.55 | yes |
| whole | whole | −1222.7973 | −1201.6257 | −0.395 | N–H 1.01, N–H 1.01, N–H 1.01 | N–Au 2.34, H–Au 2.83 | 2.57 | 0.56 | yes |
| whole | whole | −1222.7972 | −1201.6262 | −0.394 | N–H 1.01, N–H 1.01, N–H 1.01 | N–Au 2.34, H–Au 2.83 | 2.55 | 0.66 | yes |
| whole | whole | −1222.7951 | −1201.6260 | −0.392 | N–H 1.01, N–H 1.01, N–H 1.01 | N–Au 2.34, H–Au 2.81 | 2.55 | 0.67 | yes |
| whole | whole | −1222.2807 | −1201.4660 | −0.038 | N–H 1.01, N–H 1.01, N–H 1.01 | H–Au 2.88, N–Au 3.23 | 2.86 | 0.04 | yes |

For the most strongly bound try, NH₃, E = −1222.8107 − (−1201.6331) − (−20.7768) = −0.401 eV. The whole search took 13 minutes on a machine with 60 CPU cores.

## Result

| Molecule | PET-MAD (eV) | Closest contacts (Å) |
| --- | --- | --- |
| NH₃ | −0.40 | N–Au 2.34, H–Au 2.83 |
| CO | −0.37 | C–Au 1.97, O–Au 3.11 |
| CO₂ | −0.20 | O–Au 3.33, C–Au 3.58 |
| H₂O | −0.12 | O–Au 2.76, H–Au 2.86 |
| H₂O, split | 1.13 | H–Au 1.74, O–Au 2.22 |

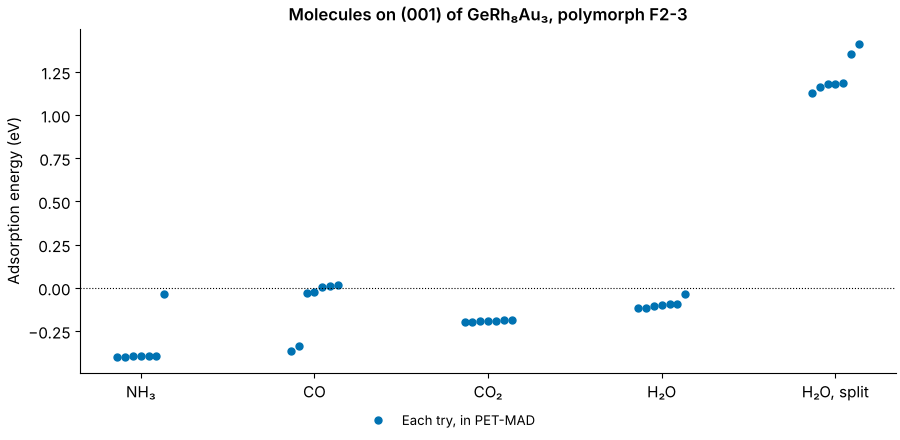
The adsorption energy at the end of each try that counts. Below zero the molecule is bound.

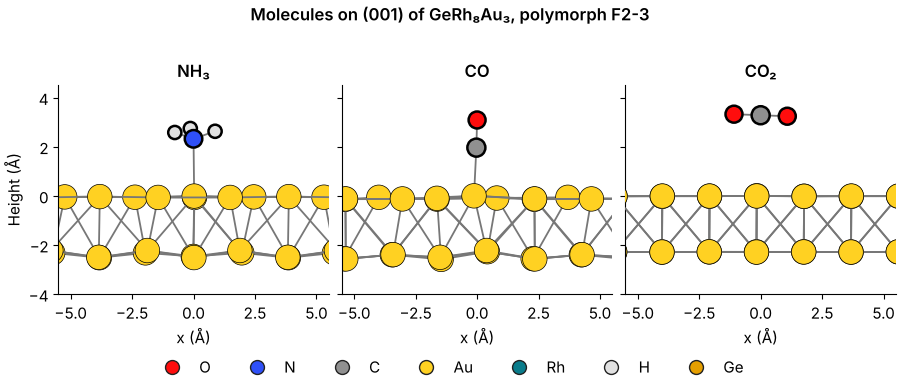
The geometries of the most strongly bound molecules in PET-MAD, seen along y, with a slice of the slab 7.2 Å deep. The molecule's atoms have heavy outlines and are drawn in front, and heights are from the face's outermost atom, which can lie outside the slice.

## Limits

These are static energies at 0 K for one molecule in each cell, with no zero-point energy or entropy. No barrier to splitting was calculated, and a search from random starts can miss the lowest site. Molecules with a spin, such as O₂, were left out, as PET-MAD has none. CO₂ was only started straight, and its lowest try stayed nearly so. Bent and bonded to the face, it might bind far more strongly. Spin–orbit coupling is left out, though it is strong in Au. No try has a value in DFT, so these have no error bar.

## Warnings and later runs

These are from the report's output for this calculation, and apply here too.

PET-MAD usually overbinds CO₂. On other faces, DFT bound it more weakly in 95% of 257 checks, by a median of 0.15 eV, or 28%.
